# The search for the structures of Si3SnHgSe9

The nominal charges in Si3SnHgSe9 are Si +4, Sn +4, Hg +2 and Se -2. A search relaxed 39528 starts, in cells of up to 56 atoms, and found 3823 distinct states, numbered from the lowest. These energies come from a learned interatomic potential, not from DFT, and are for static structures at zero pressure. They are in meV per atom above the lowest state. A structure is given by its space group, its conventional cell in Å and degrees, and one atom of each site, with its Wyckoff position and fractional coordinates. Wave vectors and meshes refer to the primitive cell that was calculated, which isn't always the one printed. An atom's neighbours are those within 1.2 times the distance of its nearest, with each distance scaled by the two atoms' covalent radii, and any within the sum of those radii.

## The course of the search

Of the states, 24 lie within 5 meV/atom of the lowest, 237 within 10, 1157 within 25, 2201 within 50 and 2563 within 100. After the first search, 3 more lineages each began from starts of their own, and then all were merged. Before the merger the first search ended at 0.0 meV/atom, and the others at +4.5, +17.0 and +4.5. No start reached the lowest state directly: it came from changing or reordering another, so a lower state may well exist. Within 50 meV/atom of it, starts reached 2199 states, 1562 of them only once and 191 twice. By the Chao1 estimate about 6350 more in that range were missed.

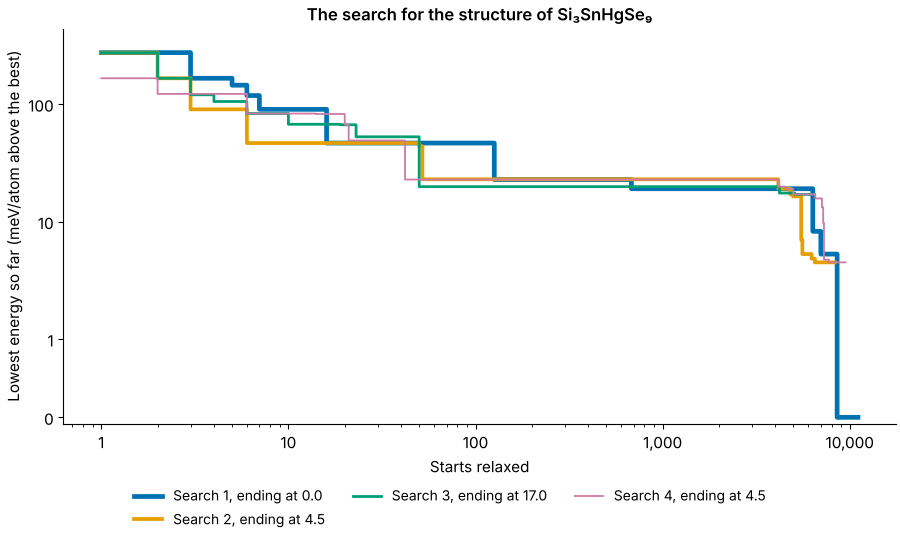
The lowest energy against the number of starts in 4 independent searches, which ended at 0.0, 4.5, 17.0 and 4.5 meV/atom above the lowest state. They were then merged, and 3,960 more starts, not shown, found nothing lower. The energy axis is linear up to 1 meV/atom and logarithmic above.

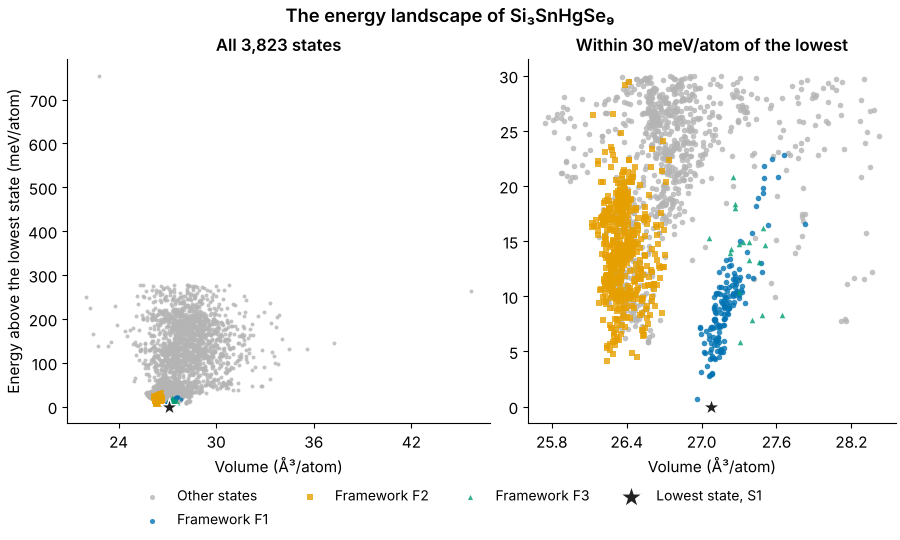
The energy and volume of the 3,823 states that the search relaxed fully, of which 1,497 lie within 30 meV/atom of the lowest. The lowest, S1, has space group P-1 and 27.07 Å³/atom. Only the lower starts were followed to the end, so high states are under-counted. A framework's colour marks any state that loosely matches its geometry, in a cell of any size.

## The low-lying structures

S1, with 28 atoms in the cell that was calculated:
P-1; a 7.345, b 7.752, c 15.447, α 91.9, β 99.8, γ 118.1
Si 2i 0.167 0.336 0.560
Si 2i 0.085 0.793 0.852
Si 2i 0.953 0.510 0.644
Sn 2i 0.293 0.198 0.778
Hg 2i 0.253 0.508 0.993
Se 2i 0.898 0.473 0.784
Se 2i 0.208 0.321 0.418
Se 2i 0.126 0.782 0.000
Se 2i 0.701 0.359 0.364
Se 2i 0.519 0.468 0.127
Se 2i 0.075 0.027 0.197
Se 2i 0.662 0.824 0.380
Se 2i 0.418 0.956 0.827
Se 2i 0.827 0.196 0.579
Si has 4 Se at 2.26–2.29 Å; Sn has 4 Se at 2.53–2.54 Å; Hg has 4 Se at 2.66–2.73 Å.
Volume 27.07 Å³/atom. Energy 0.0 meV/atom.
By those neighbours, the Si polyhedra share corners and edges with one another and form isolated groups; no two Sn share an anion; the Hg polyhedra share edges with one another and form chains. All the bonds between cations and anions together form a three-dimensional network.

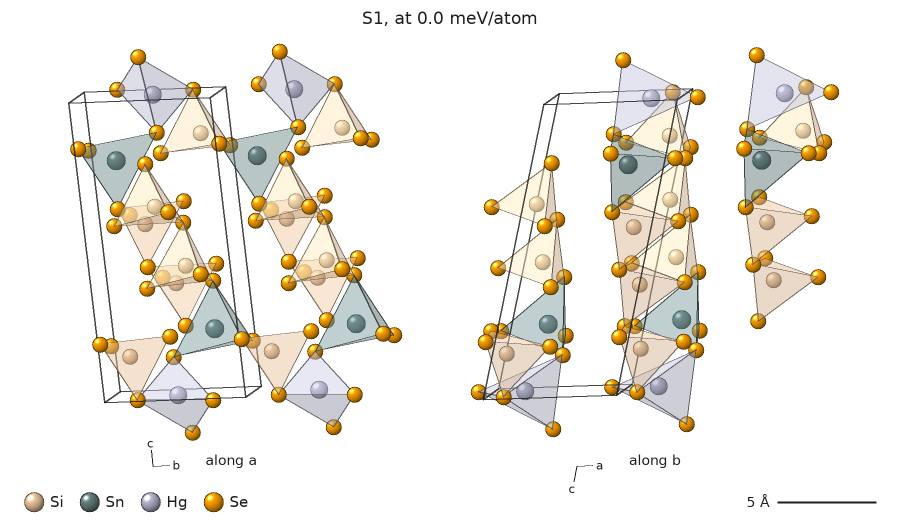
S1, at 0.0 meV/atom, seen along a (left) and along b (right), with its conventional cell outlined. Polyhedra are drawn round Si, Sn and Hg.

S2, with 28 atoms in the cell that was calculated:
P1; a 7.380, b 7.579, c 15.745, α 81.5, β 76.8, γ 61.8
Si 0.604 0.657 0.853
Si 0.119 0.269 0.439
Si 0.829 0.939 0.148
Si 0.832 0.467 0.640
Si 0.554 0.137 0.353
Si 0.435 0.082 0.793
Sn 0.679 0.912 0.566
Sn 0.995 0.494 0.221
Hg 0.972 0.298 0.993
Hg 0.470 0.282 0.004
Se 0.785 0.361 0.784
Se 0.644 0.241 0.214
Se 0.847 0.947 0.410
Se 0.571 0.580 0.998
Se 0.531 0.662 0.587
Se 0.871 0.002 0.002
Se 0.344 0.985 0.367
Se 0.198 0.199 0.123
Se 0.011 0.649 0.617
Se 0.253 0.363 0.873
Se 0.140 0.747 0.195
Se 0.831 0.459 0.379
Se 0.754 0.867 0.826
Se 0.456 0.224 0.655
Se 0.022 0.163 0.577
Se 0.330 0.419 0.427
Se 0.290 0.868 0.813
Se 0.653 0.752 0.176
Si has 4 Se at 2.26–2.29 Å; Sn has 4 Se at 2.53–2.55 Å; Hg has 4 Se at 2.65–2.73 Å.
Volume 26.96 Å³/atom. Energy +0.7 meV/atom.
By those neighbours, the Si polyhedra share corners and edges with one another and form isolated groups; no two Sn share an anion; the Hg polyhedra share edges with one another and form chains. All the bonds between cations and anions together form a three-dimensional network.

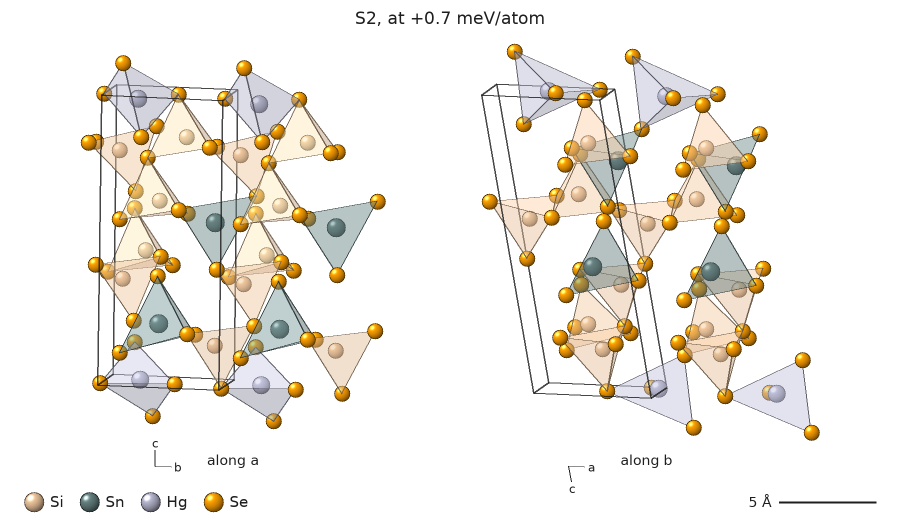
S2, at +0.7 meV/atom, seen along a (left) and along b (right), with its conventional cell outlined. Polyhedra are drawn round Si, Sn and Hg.

S3, with 56 atoms in the cell that was calculated:
P1; a 7.731, b 12.947, c 15.502, α 94.4, β 101.0, γ 92.9
Si 0.747 0.078 0.426
Si 0.558 0.354 0.149
Si 0.257 0.917 0.563
Si 0.438 0.645 0.852
Si 0.260 0.781 0.357
Si 0.759 0.944 0.214
Si 0.243 0.587 0.438
Si 0.052 0.854 0.147
Si 0.752 0.420 0.559
Si 0.941 0.144 0.857
Si 0.768 0.281 0.357
Si 0.233 0.722 0.644
Sn 0.729 0.209 0.640
Sn 0.254 0.048 0.783
Sn 0.247 0.455 0.220
Sn 0.747 0.548 0.777
Hg 0.634 0.123 0.017
Hg 0.384 0.871 0.996
Hg 0.114 0.628 0.007
Hg 0.876 0.372 0.991
Se 0.303 0.787 0.216
Se 0.681 0.209 0.796
Se 0.741 0.030 0.564
Se 0.544 0.322 0.001
Se 0.263 0.947 0.420
Se 0.451 0.669 0.999
Se 0.474 0.827 0.636
Se 0.512 0.974 0.879
Se 0.528 0.175 0.365
Se 0.519 0.015 0.136
Se 0.952 0.977 0.802
Se 0.269 0.083 0.624
Se 0.310 0.271 0.175
Se 0.736 0.917 0.356
Se 0.483 0.686 0.419
Se 0.501 0.329 0.576
Se 0.023 0.021 0.200
Se 0.688 0.731 0.829
Se 0.814 0.290 0.216
Se 0.185 0.714 0.784
Se 0.235 0.558 0.581
Se 0.045 0.832 0.001
Se 0.763 0.447 0.416
Se 0.965 0.171 0.005
Se 0.981 0.338 0.632
Se 0.007 0.474 0.873
Se 0.022 0.675 0.366
Se 0.984 0.527 0.125
Se 0.450 0.476 0.801
Se 0.759 0.586 0.620
Se 0.796 0.776 0.169
Se 0.239 0.422 0.379
Se 0.988 0.183 0.417
Se 0.015 0.820 0.582
Se 0.544 0.525 0.194
Se 0.184 0.232 0.828
Si has 4 Se at 2.26–2.29 Å; Sn has 4 Se at 2.52–2.55 Å; Hg has 4 Se at 2.64–2.76 Å.
Volume 27.06 Å³/atom. Energy +2.8 meV/atom.
By those neighbours, the Si polyhedra share corners and edges with one another and form isolated groups; no two Sn share an anion; the Hg polyhedra share edges with one another and form chains. All the bonds between cations and anions together form a three-dimensional network.

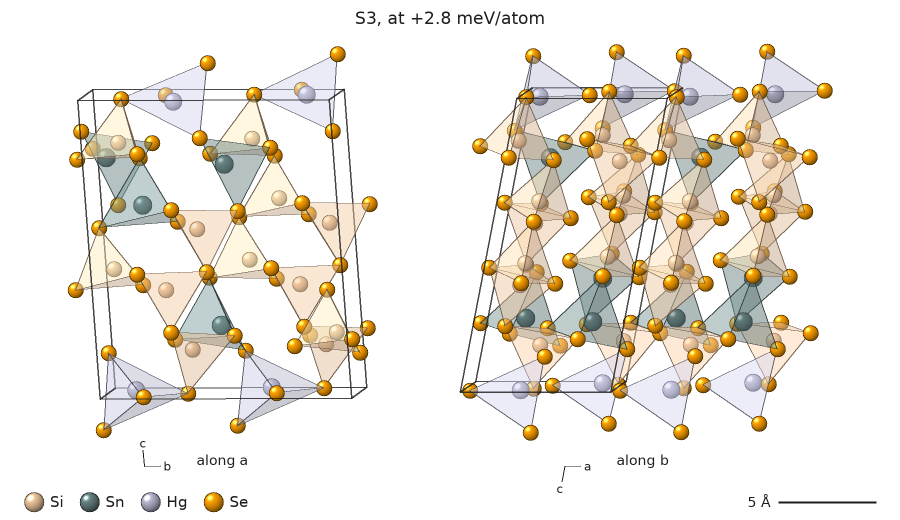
S3, at +2.8 meV/atom, seen along a (left) and along b (right), with its conventional cell outlined. Polyhedra are drawn round Si, Sn and Hg.

S4, with 56 atoms in the cell that was calculated:
P1; a 7.712, b 12.988, c 15.947, α 77.4, β 76.5, γ 87.0
Si 0.023 0.193 0.439
Si 0.672 0.382 0.147
Si 0.962 0.801 0.576
Si 0.331 0.618 0.853
Si 0.711 0.156 0.643
Si 0.646 0.753 0.788
Si 0.540 0.694 0.438
Si 0.178 0.887 0.143
Si 0.473 0.303 0.559
Si 0.824 0.120 0.850
Si 0.788 0.343 0.355
Si 0.225 0.656 0.642
Sn 0.270 0.850 0.360
Sn 0.332 0.240 0.220
Sn 0.841 0.741 0.219
Sn 0.166 0.261 0.776
Hg 0.113 0.371 0.007
Hg 0.879 0.631 0.986
Hg 0.614 0.871 0.004
Hg 0.385 0.132 0.988
Se 0.375 0.953 0.204
Se 0.628 0.061 0.784
Se 0.990 0.104 0.582
Se 0.278 0.939 0.995
Se 0.962 0.897 0.437
Se 0.720 0.064 0.997
Se 0.188 0.832 0.636
Se 0.834 0.799 0.865
Se 0.819 0.166 0.363
Se 0.141 0.195 0.123
Se 0.108 0.064 0.800
Se 0.690 0.849 0.646
Se 0.662 0.203 0.172
Se 0.297 0.135 0.378
Se 0.532 0.873 0.424
Se 0.489 0.124 0.580
Se 0.894 0.938 0.199
Se 0.353 0.796 0.830
Se 0.868 0.442 0.214
Se 0.144 0.558 0.783
Se 0.504 0.604 0.582
Se 0.776 0.435 0.000
Se 0.507 0.393 0.416
Se 0.215 0.565 0.000
Se 0.678 0.333 0.633
Se 0.357 0.308 0.872
Se 0.336 0.656 0.366
Se 0.648 0.697 0.123
Se 0.622 0.575 0.805
Se 0.199 0.361 0.618
Se 0.173 0.708 0.170
Se 0.814 0.638 0.377
Se 0.010 0.373 0.418
Se 0.997 0.624 0.583
Se 0.387 0.436 0.197
Se 0.837 0.299 0.825
Si has 4 Se at 2.26–2.29 Å; Sn has 4 Se at 2.52–2.55 Å; Hg has 4 Se at 2.64–2.76 Å.
Volume 27.07 Å³/atom. Energy +2.9 meV/atom.
By those neighbours, the Si polyhedra share corners and edges with one another and form isolated groups and chains; no two Sn share an anion; the Hg polyhedra share edges with one another and form chains. All the bonds between cations and anions together form a three-dimensional network.

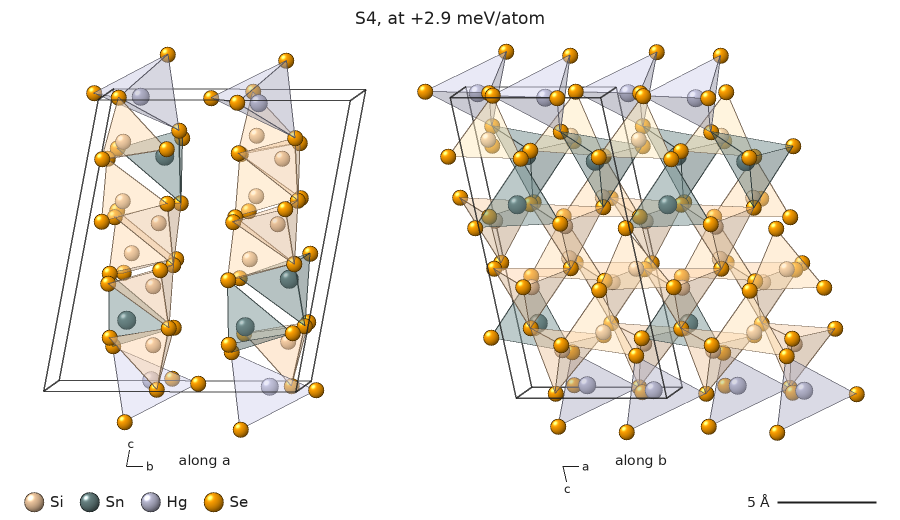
S4, at +2.9 meV/atom, seen along a (left) and along b (right), with its conventional cell outlined. Polyhedra are drawn round Si, Sn and Hg.

S5, with 56 atoms in the cell that was calculated:
P1; a 7.378, b 7.717, c 30.483, α 83.9, β 87.2, γ 61.5
Si 0.889 0.945 0.721
Si 0.662 0.634 0.575
Si 0.616 0.557 0.781
Si 0.844 0.868 0.926
Si 0.634 0.813 0.679
Si 0.872 0.688 0.822
Si 0.388 0.447 0.211
Si 0.168 0.120 0.072
Si 0.100 0.054 0.280
Si 0.342 0.367 0.428
Si 0.134 0.297 0.177
Si 0.404 0.702 0.105
Sn 0.908 0.189 0.612
Sn 0.597 0.314 0.890
Sn 0.379 0.200 0.320
Sn 0.087 0.813 0.390
Hg 0.757 0.994 0.506
Hg 0.745 0.512 0.997
Hg 0.257 0.493 0.006
Hg 0.247 0.012 0.497
Se 0.508 0.923 0.609
Se 0.998 0.579 0.892
Se 0.001 0.889 0.792
Se 0.130 0.218 0.999
Se 0.504 0.612 0.710
Se 0.373 0.288 0.502
Se 0.522 0.826 0.818
Se 0.455 0.598 0.938
Se 0.983 0.676 0.683
Se 0.050 0.903 0.564
Se 0.978 0.073 0.901
Se 0.474 0.369 0.811
Se 0.007 0.457 0.588
Se 0.031 0.133 0.691
Se 0.539 0.097 0.711
Se 0.966 0.404 0.790
Se 0.527 0.429 0.600
Se 0.498 0.044 0.913
Se 0.014 0.403 0.107
Se 0.506 0.073 0.398
Se 0.509 0.423 0.281
Se 0.631 0.718 0.501
Se 0.995 0.105 0.208
Se 0.874 0.786 0.000
Se 0.993 0.330 0.316
Se 0.956 0.097 0.438
Se 0.483 0.159 0.182
Se 0.536 0.430 0.066
Se 0.470 0.573 0.400
Se 0.954 0.869 0.311
Se 0.513 0.930 0.084
Se 0.522 0.635 0.176
Se 0.038 0.588 0.207
Se 0.451 0.885 0.288
Se 0.056 0.898 0.097
Se 0.997 0.539 0.415
Si has 4 Se at 2.26–2.29 Å; Sn has 4 Se at 2.52–2.55 Å; Hg has 4 Se at 2.65–2.76 Å.
Volume 27.09 Å³/atom. Energy +2.9 meV/atom.
By those neighbours, the Si polyhedra share corners and edges with one another and form isolated groups and chains; no two Sn share an anion; the Hg polyhedra share edges with one another and form chains. All the bonds between cations and anions together form a three-dimensional network.

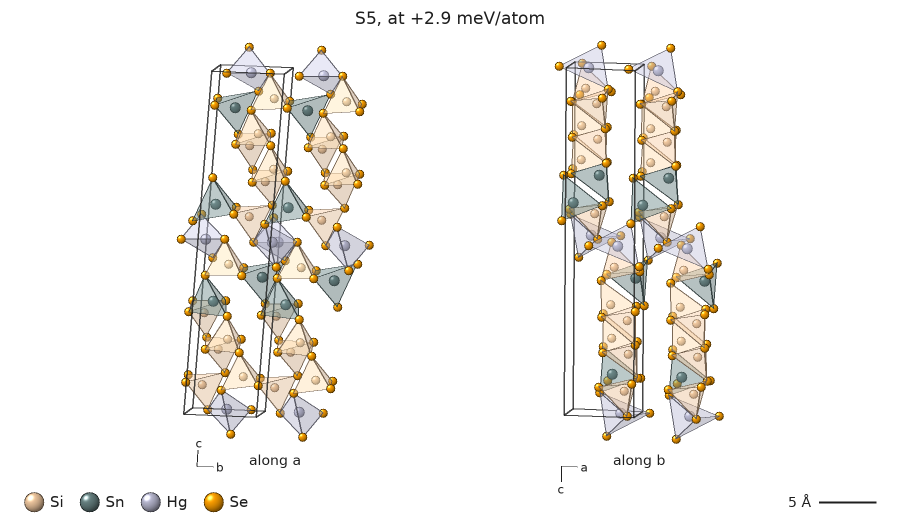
S5, at +2.9 meV/atom, seen along a (left) and along b (right), with its conventional cell outlined. Polyhedra are drawn round Si, Sn and Hg.

S6, with 56 atoms in the cell that was calculated:
P1; a 7.377, b 13.561, c 15.953, α 72.3, β 86.0, γ 89.7
Si 0.731 0.892 0.557
Si 0.258 0.968 0.856
Si 0.278 0.122 0.424
Si 0.735 0.030 0.146
Si 0.626 0.067 0.353
Si 0.190 0.301 0.212
Si 0.221 0.386 0.562
Si 0.763 0.475 0.849
Si 0.784 0.611 0.437
Si 0.236 0.526 0.146
Si 0.878 0.435 0.643
Si 0.126 0.561 0.356
Sn 0.358 0.941 0.638
Sn 0.811 0.716 0.775
Sn 0.304 0.210 0.781
Sn 0.697 0.788 0.218
Hg 0.502 0.756 0.991
Hg 0.493 0.249 0.012
Hg 0.000 0.262 0.994
Hg 0.995 0.741 0.009
Se 0.258 0.837 0.794
Se 0.728 0.156 0.213
Se 0.846 0.955 0.413
Se 0.733 0.399 0.997
Se 0.134 0.073 0.562
Se 0.265 0.606 0.999
Se 0.345 0.994 0.363
Se 0.216 0.186 0.132
Se 0.679 0.010 0.631
Se 0.778 0.831 0.874
Se 0.961 0.915 0.194
Se 0.068 0.233 0.354
Se 0.523 0.061 0.830
Se 0.956 0.784 0.618
Se 0.463 0.801 0.573
Se 0.560 0.196 0.415
Se 0.038 0.084 0.802
Se 0.474 0.934 0.169
Se 0.770 0.347 0.783
Se 0.231 0.650 0.216
Se 0.341 0.446 0.420
Se 0.232 0.889 0.004
Se 0.665 0.551 0.579
Se 0.761 0.114 0.999
Se 0.843 0.491 0.365
Se 0.720 0.666 0.126
Se 0.162 0.504 0.635
Se 0.277 0.331 0.875
Se 0.446 0.402 0.197
Se 0.563 0.720 0.377
Se 0.029 0.568 0.825
Se 0.442 0.277 0.623
Se 0.941 0.306 0.581
Se 0.063 0.690 0.417
Se 0.543 0.592 0.797
Se 0.979 0.427 0.169
Si has 4 Se at 2.26–2.29 Å; Sn has 4 Se at 2.52–2.55 Å; Hg has 4 Se at 2.64–2.75 Å.
Volume 27.08 Å³/atom. Energy +3.0 meV/atom.
By those neighbours, the Si polyhedra share corners and edges with one another and form isolated groups; no two Sn share an anion; the Hg polyhedra share edges with one another and form chains. All the bonds between cations and anions together form a three-dimensional network.

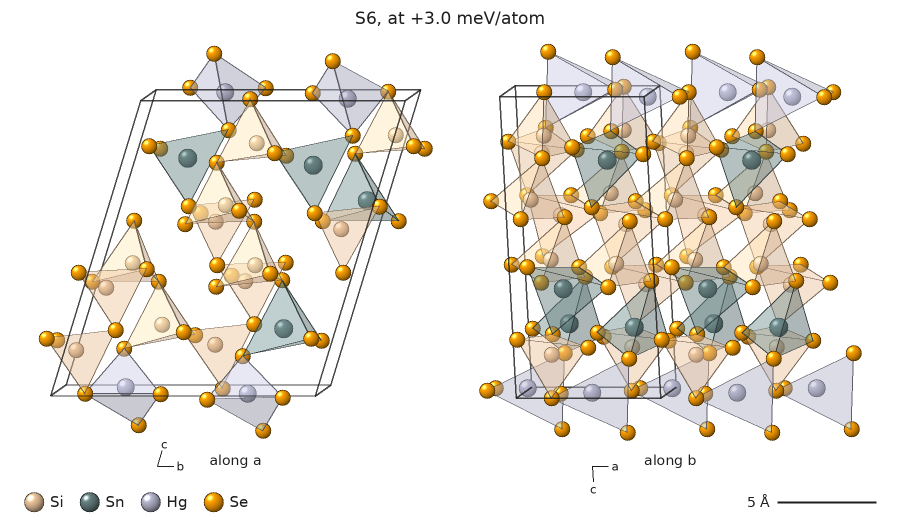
S6, at +3.0 meV/atom, seen along a (left) and along b (right), with its conventional cell outlined. Polyhedra are drawn round Si, Sn and Hg.

S7, with 56 atoms in the cell that was calculated:
P1; a 7.695, b 12.833, c 15.756, α 102.7, β 94.2, γ 91.6
Si 0.019 0.371 0.851
Si 0.074 0.806 0.440
Si 0.047 0.118 0.146
Si 0.817 0.348 0.636
Si 0.791 0.655 0.354
Si 0.821 0.741 0.793
Si 0.766 0.252 0.218
Si 0.526 0.869 0.854
Si 0.575 0.301 0.429
Si 0.555 0.617 0.150
Si 0.318 0.850 0.640
Si 0.286 0.152 0.350
Sn 0.115 0.202 0.561
Sn 0.615 0.702 0.566
Sn 0.341 0.238 0.792
Sn 0.245 0.755 0.221
Hg 0.674 0.365 0.004
Hg 0.901 0.625 0.005
Hg 0.158 0.866 0.993
Hg 0.421 0.123 0.017
Se 0.777 0.425 0.779
Se 0.801 0.561 0.214
Se 0.047 0.099 0.406
Se 0.007 0.429 0.997
Se 0.066 0.400 0.583
Se 0.564 0.560 0.004
Se 0.313 0.333 0.365
Se 0.997 0.803 0.124
Se 0.319 0.669 0.618
Se 0.052 0.692 0.873
Se 0.304 0.557 0.196
Se 0.806 0.346 0.360
Se 0.038 0.190 0.827
Se 0.882 0.659 0.655
Se 0.070 0.906 0.579
Se 0.044 0.625 0.427
Se 0.276 0.434 0.813
Se 0.030 0.299 0.176
Se 0.290 0.930 0.784
Se 0.287 0.055 0.211
Se 0.552 0.600 0.409
Se 0.502 0.920 0.000
Se 0.566 0.901 0.586
Se 0.072 0.067 0.001
Se 0.818 0.836 0.370
Se 0.530 0.298 0.138
Se 0.821 0.167 0.614
Se 0.587 0.186 0.887
Se 0.790 0.070 0.194
Se 0.312 0.853 0.379
Se 0.555 0.689 0.826
Se 0.393 0.152 0.636
Se 0.577 0.404 0.567
Se 0.544 0.121 0.418
Se 0.789 0.921 0.814
Se 0.546 0.798 0.178
Si has 4 Se at 2.25–2.31 Å; Sn has 4 Se at 2.52–2.55 Å; Hg has 4 Se at 2.65–2.75 Å.
Volume 27.00 Å³/atom. Energy +3.2 meV/atom.
By those neighbours, the Si polyhedra share corners and edges with one another and form isolated groups and chains; the Sn polyhedra share corners with one another and form isolated groups; the Hg polyhedra share edges with one another and form chains. All the bonds between cations and anions together form a three-dimensional network.

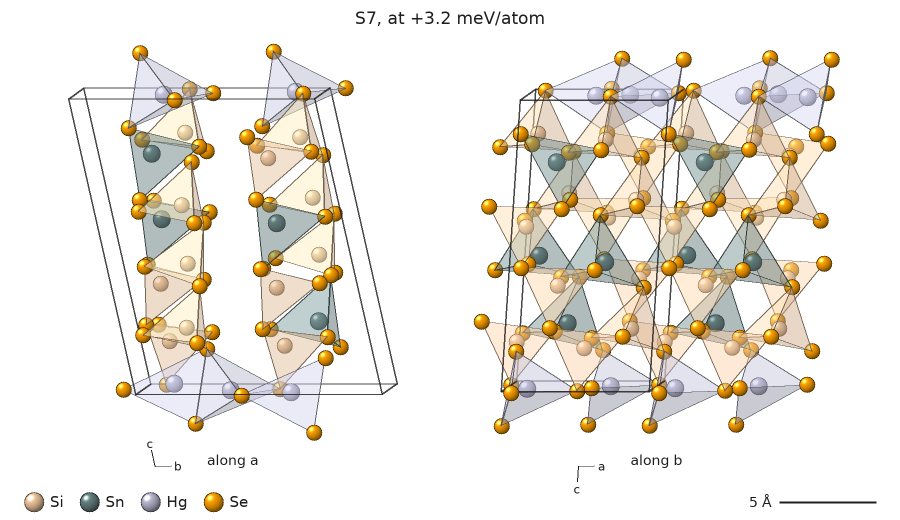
S7, at +3.2 meV/atom, seen along a (left) and along b (right), with its conventional cell outlined. Polyhedra are drawn round Si, Sn and Hg.

S8, with 56 atoms in the cell that was calculated:
P1; a 7.373, b 13.554, c 15.937, α 72.4, β 86.1, γ 89.8
Si 0.712 0.887 0.566
Si 0.263 0.970 0.853
Si 0.279 0.111 0.438
Si 0.737 0.030 0.147
Si 0.370 0.936 0.643
Si 0.624 0.063 0.359
Si 0.808 0.704 0.776
Si 0.228 0.384 0.566
Si 0.768 0.479 0.847
Si 0.771 0.615 0.435
Si 0.244 0.532 0.140
Si 0.879 0.439 0.640
Sn 0.200 0.291 0.223
Sn 0.142 0.567 0.353
Sn 0.307 0.211 0.787
Sn 0.688 0.788 0.213
Hg 0.506 0.750 0.977
Hg 0.503 0.252 0.009
Hg 0.007 0.266 0.994
Hg 0.997 0.736 0.998
Se 0.266 0.846 0.782
Se 0.734 0.152 0.219
Se 0.836 0.946 0.424
Se 0.741 0.405 0.996
Se 0.155 0.050 0.580
Se 0.267 0.599 0.991
Se 0.340 0.995 0.364
Se 0.227 0.174 0.126
Se 0.651 0.008 0.635
Se 0.783 0.816 0.859
Se 0.957 0.911 0.195
Se 0.058 0.222 0.379
Se 0.526 0.062 0.835
Se 0.926 0.776 0.633
Se 0.434 0.808 0.580
Se 0.557 0.192 0.420
Se 0.039 0.087 0.807
Se 0.472 0.938 0.165
Se 0.776 0.351 0.782
Se 0.242 0.668 0.196
Se 0.366 0.434 0.427
Se 0.236 0.880 0.998
Se 0.658 0.551 0.579
Se 0.769 0.118 0.001
Se 0.822 0.496 0.362
Se 0.720 0.668 0.117
Se 0.163 0.509 0.631
Se 0.283 0.338 0.875
Se 0.466 0.418 0.198
Se 0.547 0.722 0.372
Se 0.023 0.581 0.817
Se 0.444 0.274 0.630
Se 0.945 0.309 0.580
Se 0.039 0.705 0.421
Se 0.555 0.601 0.794
Se 0.979 0.438 0.173
Si has 4 Se at 2.26–2.30 Å; Sn has 4 Se at 2.51–2.56 Å; Hg has 4 Se at 2.64–2.77 Å.
Volume 27.05 Å³/atom. Energy +3.7 meV/atom.
By those neighbours, the Si polyhedra share corners and edges with one another and form isolated groups; no two Sn share an anion; the Hg polyhedra share edges with one another and form chains. All the bonds between cations and anions together form a three-dimensional network.

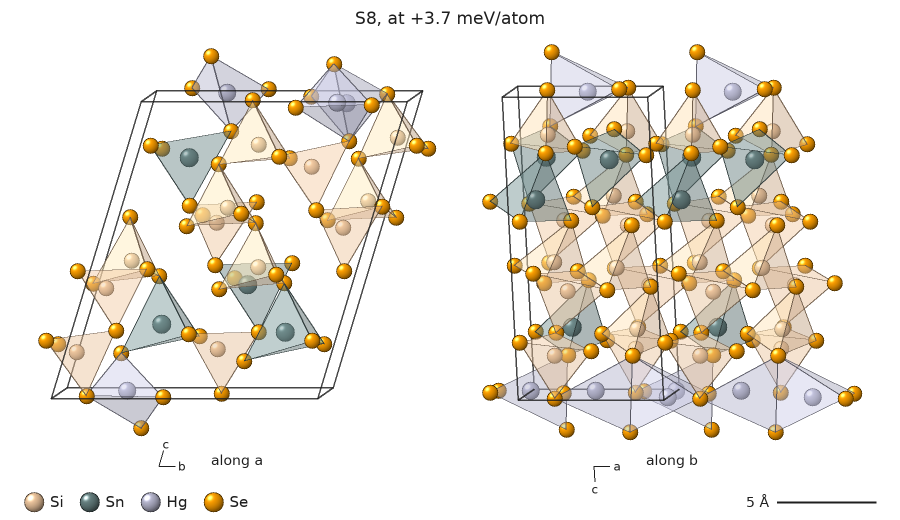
S8, at +3.7 meV/atom, seen along a (left) and along b (right), with its conventional cell outlined. Polyhedra are drawn round Si, Sn and Hg.

S9, with 28 atoms in the cell that was calculated:
P1; a 6.620, b 6.661, c 19.459, α 86.1, β 80.3, γ 60.3
Si 0.824 0.510 0.065
Si 0.479 0.177 0.406
Si 0.890 0.159 0.308
Si 0.089 0.491 0.555
Si 0.247 0.167 0.968
Si 0.620 0.165 0.816
Sn 0.289 0.834 0.818
Sn 0.420 0.827 0.552
Hg 0.584 0.782 0.244
Hg 0.146 0.801 0.132
Se 0.540 0.425 0.101
Se 0.747 0.853 0.109
Se 0.177 0.198 0.089
Se 0.804 0.176 0.428
Se 0.047 0.814 0.604
Se 0.133 0.508 0.437
Se 0.539 0.199 0.286
Se 0.977 0.420 0.258
Se 0.179 0.801 0.270
Se 0.472 0.840 0.421
Se 0.754 0.481 0.602
Se 0.395 0.188 0.599
Se 0.596 0.163 0.933
Se 0.253 0.832 0.949
Se 0.929 0.501 0.945
Se 0.656 0.852 0.763
Se 0.315 0.472 0.772
Se 0.952 0.182 0.770
Si has 4 Se at 2.21–2.33 Å; Sn has 4 Se at 2.52–2.55 Å; Hg has 4 Se at 2.56–2.81 Å.
Volume 26.24 Å³/atom. Energy +4.2 meV/atom.
By those neighbours, the Si polyhedra share corners and edges with one another and form isolated groups; no two Sn share an anion; the Hg polyhedra share corners with one another and form chains. All the bonds between cations and anions together form sheets.

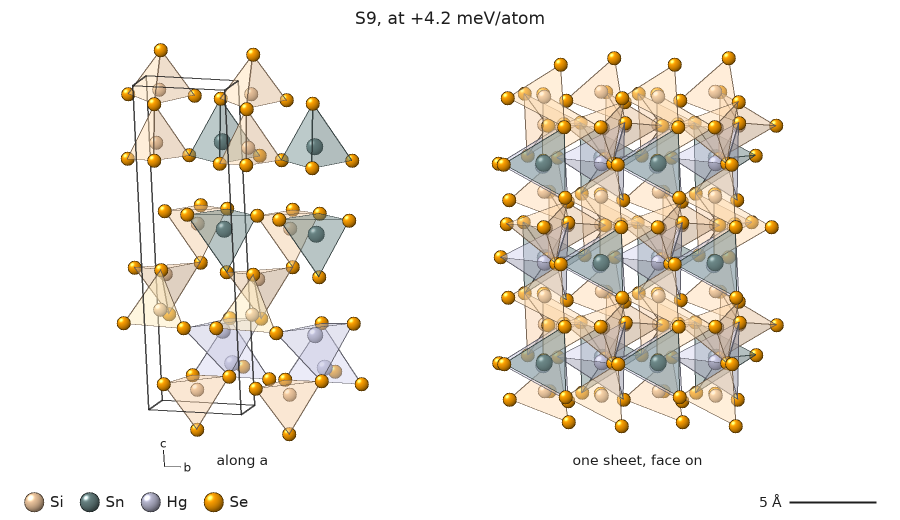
S9, at +4.2 meV/atom, seen along a (left) and as one sheet, face on (right), with its conventional cell outlined. Polyhedra are drawn round Si, Sn and Hg.

S10, with 56 atoms in the cell that was calculated:
P1; a 7.378, b 13.548, c 15.953, α 72.3, β 86.1, γ 89.9
Si 0.715 0.884 0.568
Si 0.264 0.972 0.852
Si 0.283 0.109 0.440
Si 0.738 0.032 0.146
Si 0.374 0.934 0.644
Si 0.628 0.061 0.361
Si 0.806 0.700 0.778
Si 0.230 0.390 0.559
Si 0.760 0.475 0.856
Si 0.773 0.621 0.429
Si 0.236 0.527 0.148
Si 0.122 0.567 0.355
Sn 0.198 0.287 0.224
Sn 0.861 0.441 0.642
Sn 0.312 0.215 0.781
Sn 0.693 0.792 0.207
Hg 0.502 0.749 0.979
Hg 0.499 0.252 0.012
Hg 0.006 0.266 0.993
Hg 0.995 0.736 0.998
Se 0.266 0.847 0.784
Se 0.735 0.152 0.221
Se 0.840 0.944 0.426
Se 0.736 0.403 0.004
Se 0.159 0.048 0.581
Se 0.261 0.597 0.999
Se 0.345 0.992 0.366
Se 0.223 0.171 0.126
Se 0.656 0.006 0.637
Se 0.779 0.813 0.860
Se 0.961 0.915 0.191
Se 0.062 0.218 0.381
Se 0.528 0.066 0.832
Se 0.927 0.771 0.636
Se 0.436 0.806 0.583
Se 0.561 0.189 0.422
Se 0.043 0.091 0.804
Se 0.474 0.941 0.162
Se 0.760 0.340 0.798
Se 0.225 0.656 0.213
Se 0.341 0.453 0.415
Se 0.235 0.882 0.997
Se 0.634 0.570 0.567
Se 0.767 0.119 0.000
Se 0.839 0.496 0.364
Se 0.719 0.667 0.117
Se 0.181 0.510 0.631
Se 0.281 0.337 0.875
Se 0.463 0.414 0.199
Se 0.555 0.729 0.364
Se 0.018 0.575 0.822
Se 0.452 0.282 0.622
Se 0.960 0.300 0.576
Se 0.055 0.696 0.416
Se 0.553 0.597 0.796
Se 0.974 0.432 0.177
Si has 4 Se at 2.25–2.30 Å; Sn has 4 Se at 2.51–2.56 Å; Hg has 4 Se at 2.63–2.76 Å.
Volume 27.07 Å³/atom. Energy +4.3 meV/atom.
By those neighbours, the Si polyhedra share corners and edges with one another and form isolated groups; no two Sn share an anion; the Hg polyhedra share edges with one another and form chains. All the bonds between cations and anions together form a three-dimensional network.

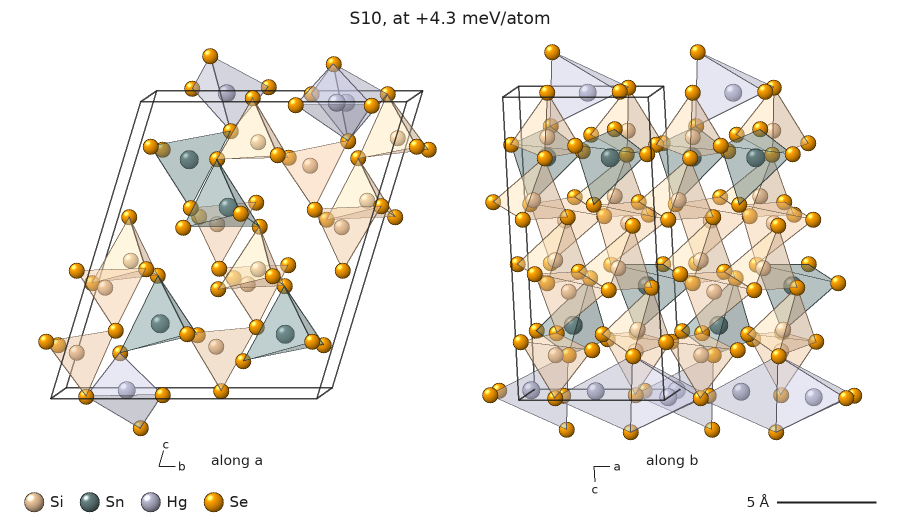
S10, at +4.3 meV/atom, seen along a (left) and along b (right), with its conventional cell outlined. Polyhedra are drawn round Si, Sn and Hg.

S11, with 56 atoms in the cell that was calculated:
P1; a 7.723, b 12.992, c 15.950, α 77.5, β 76.3, γ 86.8
Si 0.037 0.195 0.434
Si 0.681 0.384 0.148
Si 0.975 0.806 0.563
Si 0.334 0.618 0.850
Si 0.278 0.846 0.357
Si 0.527 0.700 0.431
Si 0.164 0.877 0.150
Si 0.463 0.307 0.560
Si 0.817 0.112 0.860
Si 0.787 0.343 0.358
Si 0.221 0.657 0.640
Si 0.848 0.742 0.220
Sn 0.720 0.149 0.646
Sn 0.339 0.246 0.214
Sn 0.671 0.761 0.784
Sn 0.156 0.257 0.778
Hg 0.115 0.370 0.003
Hg 0.896 0.632 0.996
Hg 0.619 0.866 0.023
Hg 0.376 0.125 0.994
Se 0.351 0.942 0.216
Se 0.617 0.045 0.801
Se 0.030 0.100 0.573
Se 0.281 0.929 0.003
Se 0.000 0.896 0.421
Se 0.714 0.063 0.008
Se 0.185 0.833 0.635
Se 0.859 0.806 0.881
Se 0.821 0.166 0.367
Se 0.140 0.197 0.124
Se 0.101 0.060 0.804
Se 0.704 0.864 0.626
Se 0.669 0.206 0.170
Se 0.310 0.142 0.371
Se 0.505 0.879 0.416
Se 0.468 0.127 0.577
Se 0.873 0.921 0.201
Se 0.339 0.796 0.828
Se 0.875 0.439 0.217
Se 0.144 0.558 0.780
Se 0.501 0.609 0.574
Se 0.783 0.441 0.000
Se 0.507 0.397 0.417
Se 0.231 0.562 0.998
Se 0.660 0.344 0.636
Se 0.351 0.300 0.873
Se 0.313 0.669 0.364
Se 0.668 0.695 0.139
Se 0.620 0.565 0.801
Se 0.186 0.362 0.620
Se 0.141 0.699 0.176
Se 0.801 0.649 0.364
Se 0.009 0.373 0.421
Se 0.992 0.627 0.581
Se 0.396 0.441 0.195
Se 0.825 0.291 0.831
Si has 4 Se at 2.25–2.30 Å; Sn has 4 Se at 2.51–2.55 Å; Hg has 4 Se at 2.63–2.79 Å.
Volume 27.11 Å³/atom. Energy +4.3 meV/atom.
By those neighbours, the Si polyhedra share corners and edges with one another and form isolated groups and chains; no two Sn share an anion; the Hg polyhedra share edges with one another and form chains. All the bonds between cations and anions together form a three-dimensional network.

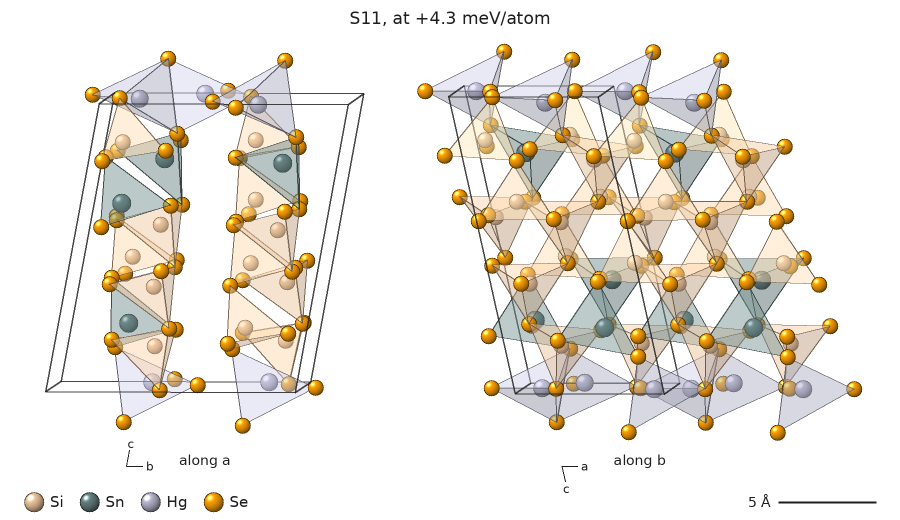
S11, at +4.3 meV/atom, seen along a (left) and along b (right), with its conventional cell outlined. Polyhedra are drawn round Si, Sn and Hg.

S12, with 56 atoms in the cell that was calculated:
P1; a 7.405, b 7.605, c 30.677, α 92.0, β 90.6, γ 118.5
Si 0.967 0.650 0.570
Si 0.665 0.259 0.786
Si 0.096 0.942 0.929
Si 0.273 0.137 0.827
Si 0.165 0.074 0.602
Si 0.526 0.897 0.215
Si 0.478 0.663 0.074
Si 0.166 0.276 0.280
Si 0.593 0.935 0.423
Si 0.353 0.482 0.181
Si 0.770 0.138 0.319
Si 0.669 0.078 0.108
Sn 0.044 0.920 0.718
Sn 0.848 0.455 0.680
Sn 0.896 0.496 0.893
Sn 0.395 0.491 0.388
Hg 0.529 0.293 0.501
Hg 0.530 0.282 0.001
Hg 0.033 0.302 0.008
Hg 0.025 0.279 0.495
Se 0.817 0.345 0.600
Se 0.249 0.244 0.896
Se 0.956 0.949 0.797
Se 0.930 0.577 0.497
Se 0.205 0.690 0.710
Se 0.126 0.006 0.002
Se 0.477 0.986 0.825
Se 0.744 0.202 0.942
Se 0.679 0.671 0.694
Se 0.306 0.353 0.561
Se 0.763 0.747 0.904
Se 0.984 0.458 0.815
Se 0.829 0.856 0.585
Se 0.219 0.224 0.671
Se 0.677 0.131 0.718
Se 0.464 0.414 0.789
Se 0.299 0.861 0.592
Se 0.258 0.757 0.917
Se 0.332 0.369 0.110
Se 0.738 0.233 0.389
Se 0.457 0.952 0.286
Se 0.435 0.578 0.002
Se 0.674 0.694 0.208
Se 0.625 0.999 0.496
Se 0.973 0.988 0.314
Se 0.237 0.194 0.436
Se 0.199 0.676 0.192
Se 0.812 0.363 0.069
Se 0.260 0.739 0.399
Se 0.484 0.457 0.310
Se 0.337 0.867 0.086
Se 0.693 0.191 0.179
Se 0.193 0.178 0.210
Se 0.969 0.431 0.287
Se 0.811 0.873 0.095
Se 0.759 0.753 0.410
Si has 4 Se at 2.25–2.31 Å; Sn has 4 Se at 2.52–2.57 Å; Hg has 4 Se at 2.65–2.76 Å.
Volume 27.08 Å³/atom. Energy +4.4 meV/atom.
By those neighbours, the Si polyhedra share corners and edges with one another and form isolated groups and chains; the Sn polyhedra share edges with one another and form isolated groups; the Hg polyhedra share edges with one another and form chains. All the bonds between cations and anions together form a three-dimensional network.

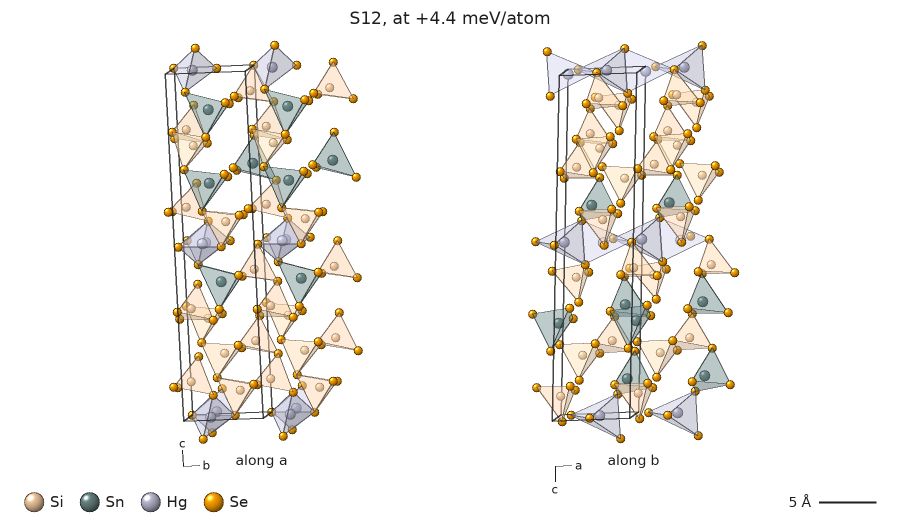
S12, at +4.4 meV/atom, seen along a (left) and along b (right), with its conventional cell outlined. Polyhedra are drawn round Si, Sn and Hg.

S13, with 56 atoms in the cell that was calculated:
P1; a 7.379, b 7.717, c 30.483, α 83.8, β 87.1, γ 61.6
Si 0.893 0.948 0.717
Si 0.661 0.637 0.573
Si 0.604 0.553 0.781
Si 0.847 0.863 0.930
Si 0.634 0.807 0.679
Si 0.384 0.448 0.216
Si 0.169 0.121 0.075
Si 0.110 0.063 0.280
Si 0.340 0.376 0.424
Si 0.132 0.308 0.178
Si 0.368 0.199 0.319
Si 0.403 0.705 0.110
Sn 0.883 0.691 0.823
Sn 0.907 0.191 0.607
Sn 0.593 0.308 0.892
Sn 0.093 0.821 0.388
Hg 0.757 0.993 0.502
Hg 0.748 0.510 0.000
Hg 0.257 0.497 0.010
Hg 0.244 0.018 0.494
Se 0.510 0.920 0.608
Se 0.012 0.565 0.901
Se 0.014 0.915 0.786
Se 0.134 0.217 0.002
Se 0.499 0.609 0.709
Se 0.374 0.289 0.498
Se 0.497 0.825 0.819
Se 0.461 0.589 0.941
Se 0.984 0.670 0.683
Se 0.050 0.901 0.561
Se 0.976 0.069 0.902
Se 0.461 0.365 0.813
Se 0.007 0.460 0.584
Se 0.031 0.137 0.685
Se 0.542 0.092 0.710
Se 0.956 0.384 0.789
Se 0.526 0.431 0.597
Se 0.503 0.033 0.916
Se 0.011 0.409 0.108
Se 0.494 0.091 0.389
Se 0.496 0.400 0.287
Se 0.627 0.722 0.499
Se 0.997 0.114 0.209
Se 0.874 0.788 0.004
Se 0.018 0.335 0.316
Se 0.951 0.109 0.435
Se 0.481 0.168 0.183
Se 0.535 0.434 0.070
Se 0.473 0.582 0.400
Se 0.967 0.876 0.310
Se 0.512 0.932 0.089
Se 0.520 0.637 0.182
Se 0.035 0.597 0.208
Se 0.460 0.911 0.289
Se 0.056 0.901 0.101
Se 0.994 0.552 0.413
Si has 4 Se at 2.25–2.30 Å; Sn has 4 Se at 2.51–2.56 Å; Hg has 4 Se at 2.65–2.77 Å.
Volume 27.10 Å³/atom. Energy +4.4 meV/atom.
By those neighbours, the Si polyhedra share corners and edges with one another and form isolated groups and chains; no two Sn share an anion; the Hg polyhedra share edges with one another and form chains. All the bonds between cations and anions together form a three-dimensional network.

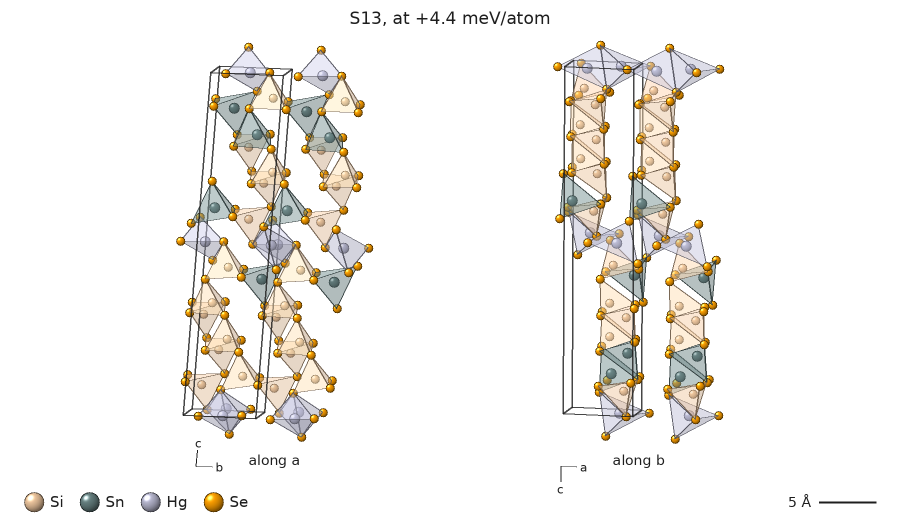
S13, at +4.4 meV/atom, seen along a (left) and along b (right), with its conventional cell outlined. Polyhedra are drawn round Si, Sn and Hg.

S14, with 28 atoms in the cell that was calculated:
P1; a 7.432, b 7.618, c 15.710, α 81.3, β 77.0, γ 61.4
Si 0.699 0.895 0.562
Si 0.600 0.651 0.855
Si 0.119 0.275 0.437
Si 0.832 0.934 0.149
Si 0.832 0.481 0.638
Si 0.553 0.136 0.357
Sn 0.430 0.093 0.783
Sn 0.994 0.489 0.220
Hg 0.970 0.297 0.994
Hg 0.466 0.279 0.008
Se 0.785 0.361 0.780
Se 0.652 0.232 0.217
Se 0.838 0.946 0.421
Se 0.566 0.573 0.001
Se 0.539 0.695 0.583
Se 0.870 0.003 0.003
Se 0.346 0.986 0.370
Se 0.198 0.192 0.125
Se 0.996 0.676 0.614
Se 0.233 0.392 0.878
Se 0.141 0.737 0.197
Se 0.830 0.454 0.377
Se 0.766 0.842 0.833
Se 0.498 0.200 0.623
Se 0.025 0.179 0.577
Se 0.323 0.432 0.418
Se 0.283 0.846 0.814
Se 0.654 0.752 0.175
Si has 4 Se at 2.25–2.31 Å; Sn has 4 Se at 2.52–2.54 Å; Hg has 4 Se at 2.65–2.76 Å.
Volume 27.14 Å³/atom. Energy +4.5 meV/atom.
By those neighbours, the Si polyhedra share corners and edges with one another and form chains; no two Sn share an anion; the Hg polyhedra share edges with one another and form chains. All the bonds between cations and anions together form a three-dimensional network.

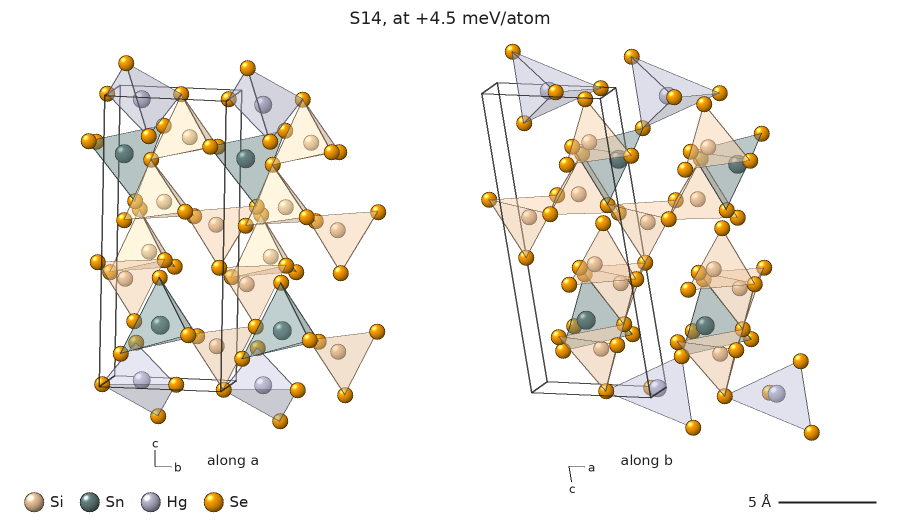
S14, at +4.5 meV/atom, seen along a (left) and along b (right), with its conventional cell outlined. Polyhedra are drawn round Si, Sn and Hg.

S15, with 28 atoms in the cell that was calculated:
P1; a 6.652, b 6.678, c 19.420, α 91.2, β 96.3, γ 119.8
Si 0.768 0.442 0.099
Si 0.755 0.569 0.437
Si 0.439 0.133 0.193
Si 0.438 0.585 0.531
Si 0.990 0.389 0.946
Si 0.215 0.328 0.684
Sn 0.541 0.985 0.680
Sn 0.662 0.721 0.949
Hg 0.827 0.878 0.259
Hg 0.380 0.945 0.371
Se 0.798 0.289 0.391
Se 0.999 0.914 0.398
Se 0.385 0.524 0.412
Se 0.760 0.773 0.080
Se 0.428 0.102 0.074
Se 0.080 0.432 0.063
Se 0.404 0.807 0.237
Se 0.813 0.454 0.218
Se 0.195 0.234 0.230
Se 0.646 0.065 0.901
Se 0.278 0.355 0.903
Se 0.971 0.682 0.893
Se 0.447 0.928 0.549
Se 0.124 0.273 0.567
Se 0.782 0.594 0.557
Se 0.556 0.348 0.729
Se 0.238 0.647 0.737
Se 0.928 0.015 0.727
Si has 4 Se at 2.21–2.33 Å; Sn has 4 Se at 2.52–2.55 Å; Hg has 4 Se at 2.56–2.95 Å.
Volume 26.49 Å³/atom. Energy +4.5 meV/atom.
By those neighbours, the Si polyhedra share corners and edges with one another and form isolated groups; no two Sn share an anion; the Hg polyhedra share corners with one another and form chains. All the bonds between cations and anions together form sheets.

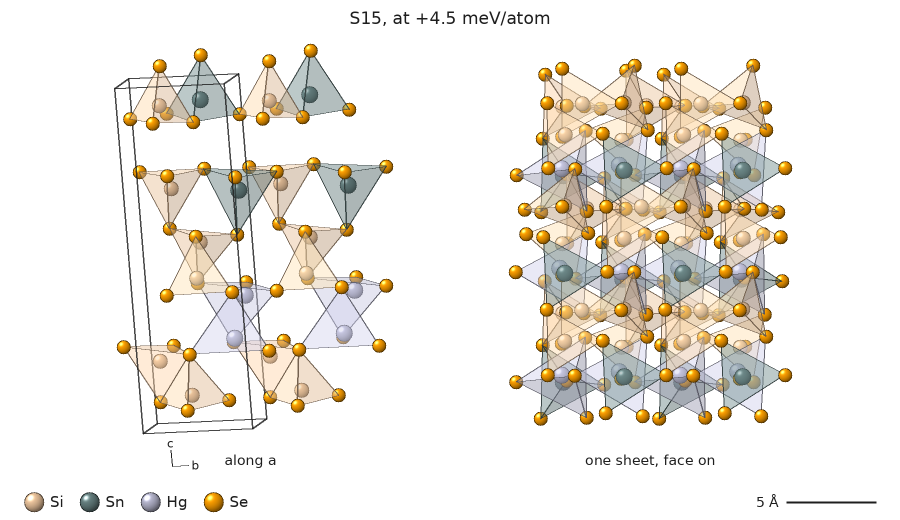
S15, at +4.5 meV/atom, seen along a (left) and as one sheet, face on (right), with its conventional cell outlined. Polyhedra are drawn round Si, Sn and Hg.

S16, with 56 atoms in the cell that was calculated:
P1; a 7.718, b 12.981, c 15.504, α 77.9, β 88.3, γ 87.0
Si 0.260 0.083 0.431
Si 0.764 0.046 0.149
Si 0.255 0.412 0.561
Si 0.749 0.456 0.859
Si 0.034 0.479 0.358
Si 0.463 0.024 0.639
Si 0.046 0.145 0.219
Si 0.744 0.589 0.434
Si 0.245 0.544 0.148
Si 0.747 0.913 0.562
Si 0.247 0.959 0.850
Si 0.546 0.975 0.356
Sn 0.449 0.351 0.780
Sn 0.954 0.526 0.646
Sn 0.552 0.651 0.215
Sn 0.944 0.850 0.781
Hg 0.378 0.126 0.015
Hg 0.113 0.368 0.999
Hg 0.875 0.624 0.009
Hg 0.622 0.879 0.990
Se 0.017 0.453 0.218
Se 0.471 0.053 0.780
Se 0.215 0.104 0.573
Se 0.722 0.069 0.002
Se 0.284 0.395 0.417
Se 0.772 0.433 0.007
Se 0.020 0.337 0.636
Se 0.211 0.257 0.878
Se 0.509 0.148 0.364
Se 0.269 0.232 0.138
Se 0.986 0.036 0.801
Se 0.501 0.327 0.622
Se 0.774 0.210 0.177
Se 0.021 0.168 0.362
Se 0.779 0.417 0.421
Se 0.722 0.083 0.580
Se 0.505 0.465 0.197
Se 0.757 0.292 0.828
Se 0.540 0.949 0.215
Se 0.980 0.552 0.801
Se 0.682 0.613 0.573
Se 0.214 0.559 0.001
Se 0.792 0.893 0.420
Se 0.282 0.939 0.998
Se 0.501 0.850 0.634
Se 0.702 0.759 0.875
Se 0.994 0.652 0.367
Se 0.795 0.745 0.124
Se 0.493 0.536 0.803
Se 0.989 0.824 0.623
Se 0.245 0.713 0.168
Se 0.503 0.674 0.372
Se 0.290 0.912 0.415
Se 0.241 0.583 0.577
Se 0.029 0.976 0.199
Se 0.250 0.790 0.829
Si has 4 Se at 2.25–2.30 Å; Sn has 4 Se at 2.51–2.55 Å; Hg has 4 Se at 2.64–2.75 Å.
Volume 27.08 Å³/atom. Energy +4.6 meV/atom.
By those neighbours, the Si polyhedra share corners and edges with one another and form isolated groups and chains; no two Sn share an anion; the Hg polyhedra share edges with one another and form chains. All the bonds between cations and anions together form a three-dimensional network.

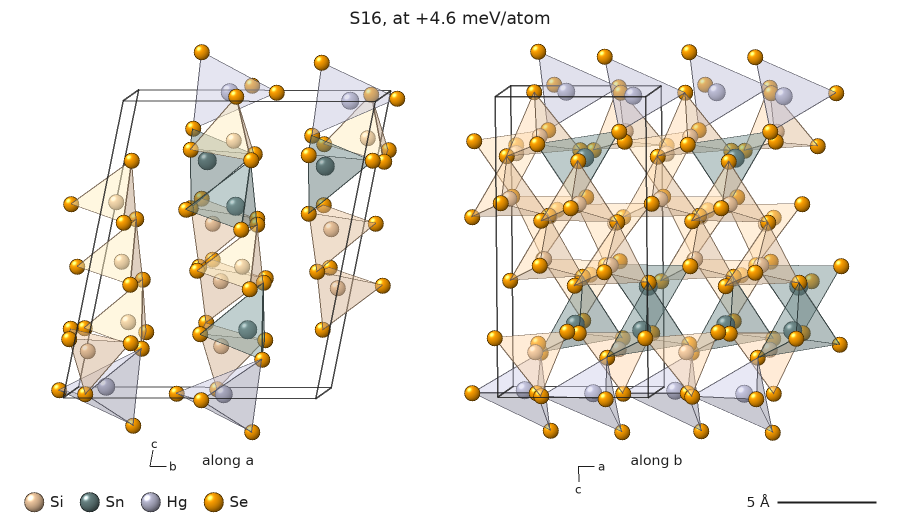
S16, at +4.6 meV/atom, seen along a (left) and along b (right), with its conventional cell outlined. Polyhedra are drawn round Si, Sn and Hg.

S17, with 28 atoms in the cell that was calculated:
P1; a 6.619, b 6.661, c 19.261, α 89.6, β 86.8, γ 60.3
Si 0.861 0.419 0.066
Si 0.628 0.090 0.407
Si 0.007 0.070 0.310
Si 0.289 0.405 0.556
Si 0.253 0.074 0.970
Si 0.574 0.071 0.818
Sn 0.245 0.740 0.820
Sn 0.619 0.740 0.553
Hg 0.680 0.692 0.246
Hg 0.205 0.711 0.133
Se 0.588 0.334 0.102
Se 0.798 0.762 0.111
Se 0.222 0.106 0.090
Se 0.961 0.090 0.429
Se 0.626 0.752 0.422
Se 0.292 0.422 0.438
Se 0.648 0.110 0.287
Se 0.077 0.330 0.259
Se 0.283 0.711 0.271
Se 0.969 0.396 0.603
Se 0.263 0.728 0.605
Se 0.614 0.102 0.597
Se 0.591 0.068 0.935
Se 0.251 0.740 0.951
Se 0.927 0.409 0.947
Se 0.593 0.757 0.765
Se 0.253 0.377 0.776
Se 0.891 0.087 0.772
Si has 4 Se at 2.21–2.33 Å; Sn has 4 Se at 2.51–2.55 Å; Hg has 4 Se at 2.56–2.81 Å.
Volume 26.29 Å³/atom. Energy +4.7 meV/atom.
By those neighbours, the Si polyhedra share corners and edges with one another and form isolated groups; no two Sn share an anion; the Hg polyhedra share corners with one another and form chains. All the bonds between cations and anions together form sheets.

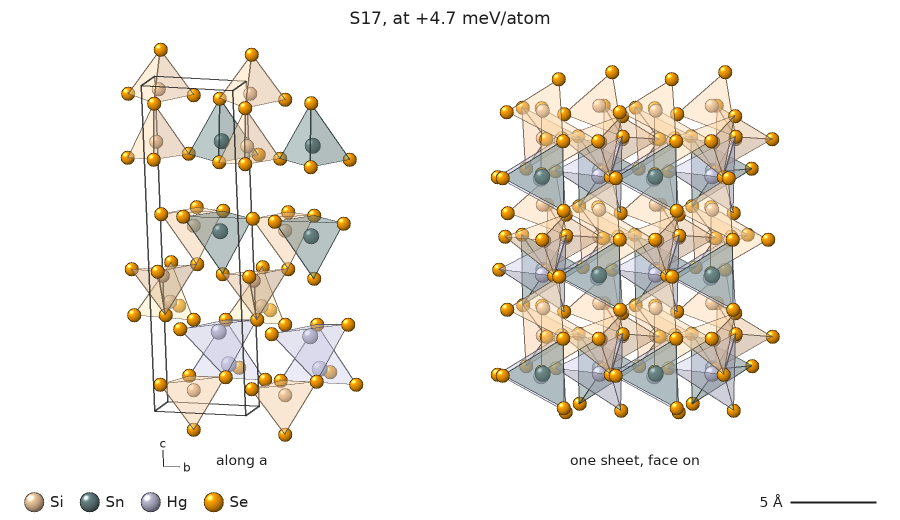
S17, at +4.7 meV/atom, seen along a (left) and as one sheet, face on (right), with its conventional cell outlined. Polyhedra are drawn round Si, Sn and Hg.

S18, with 28 atoms in the cell that was calculated:
P1; a 6.655, b 6.689, c 19.420, α 86.0, β 80.7, γ 60.2
Si 0.540 0.085 0.969
Si 0.789 0.394 0.556
Si 0.311 0.079 0.817
Si 0.872 0.088 0.403
Si 0.529 0.425 0.064
Si 0.570 0.072 0.308
Sn 0.973 0.743 0.820
Sn 0.122 0.736 0.552
Hg 0.344 0.672 0.241
Hg 0.867 0.700 0.131
Se 0.454 0.387 0.601
Se 0.750 0.719 0.601
Se 0.068 0.094 0.610
Se 0.884 0.747 0.951
Se 0.225 0.088 0.935
Se 0.553 0.414 0.944
Se 0.021 0.381 0.767
Se 0.641 0.090 0.770
Se 0.342 0.760 0.769
Se 0.224 0.766 0.108
Se 0.861 0.336 0.102
Se 0.467 0.113 0.089
Se 0.199 0.752 0.421
Se 0.529 0.087 0.429
Se 0.862 0.412 0.438
Se 0.262 0.335 0.262
Se 0.903 0.108 0.284
Se 0.683 0.714 0.270
Si has 4 Se at 2.21–2.33 Å; Sn has 4 Se at 2.52–2.56 Å; Hg has 4 Se at 2.55–2.97 Å.
Volume 26.44 Å³/atom. Energy +4.8 meV/atom.

S42, with 56 atoms in the cell that was calculated:
P1; a 6.676, b 11.565, c 19.314, α 92.0, β 93.3, γ 90.4
Si 0.781 0.366 0.064
Si 0.237 0.143 0.403
Si 0.534 0.464 0.308
Si 0.558 0.150 0.554
Si 0.415 0.339 0.966
Si 0.246 0.178 0.818
Si 0.280 0.867 0.067
Si 0.738 0.642 0.403
Si 0.034 0.964 0.309
Si 0.061 0.649 0.555
Si 0.906 0.838 0.975
Si 0.245 0.491 0.819
Sn 0.742 0.007 0.821
Sn 0.064 0.315 0.551
Sn 0.741 0.664 0.819
Sn 0.569 0.815 0.553
Hg 0.997 0.330 0.243
Hg 0.750 0.055 0.131
Hg 0.497 0.829 0.245
Hg 0.250 0.556 0.129
Se 0.372 0.045 0.101
Se 0.984 0.228 0.110
Se 0.443 0.346 0.086
Se 0.574 0.478 0.428
Se 0.070 0.311 0.420
Se 0.570 0.148 0.438
Se 0.227 0.122 0.284
Se 0.625 0.297 0.260
Se 0.718 0.008 0.270
Se 0.879 0.145 0.601
Se 0.898 0.495 0.598
Se 0.418 0.307 0.606
Se 0.244 0.172 0.935
Se 0.735 0.003 0.951
Se 0.744 0.336 0.945
Se 0.082 0.331 0.769
Se 0.556 0.181 0.775
Se 0.090 0.014 0.773
Se 0.871 0.542 0.103
Se 0.485 0.729 0.112
Se 0.947 0.845 0.094
Se 0.073 0.980 0.429
Se 0.573 0.811 0.422
Se 0.071 0.647 0.438
Se 0.728 0.623 0.285
Se 0.127 0.795 0.265
Se 0.218 0.509 0.269
Se 0.383 0.644 0.601
Se 0.400 0.995 0.599
Se 0.923 0.805 0.608
Se 0.731 0.671 0.948
Se 0.246 0.503 0.936
Se 0.231 0.835 0.948
Se 0.575 0.833 0.758
Se 0.095 0.651 0.775
Se 0.551 0.485 0.771
Si has 4 Se at 2.21–2.33 Å; Sn has 4 Se at 2.51–2.56 Å; Hg has 4 Se at 2.55–2.98 Å.
Volume 26.57 Å³/atom. Energy +5.8 meV/atom.
By those neighbours, the Si polyhedra share corners and edges with one another and form isolated groups; the Sn polyhedra share corners with one another and form isolated groups; the Hg polyhedra share corners with one another and form chains. All the bonds between cations and anions together form sheets.

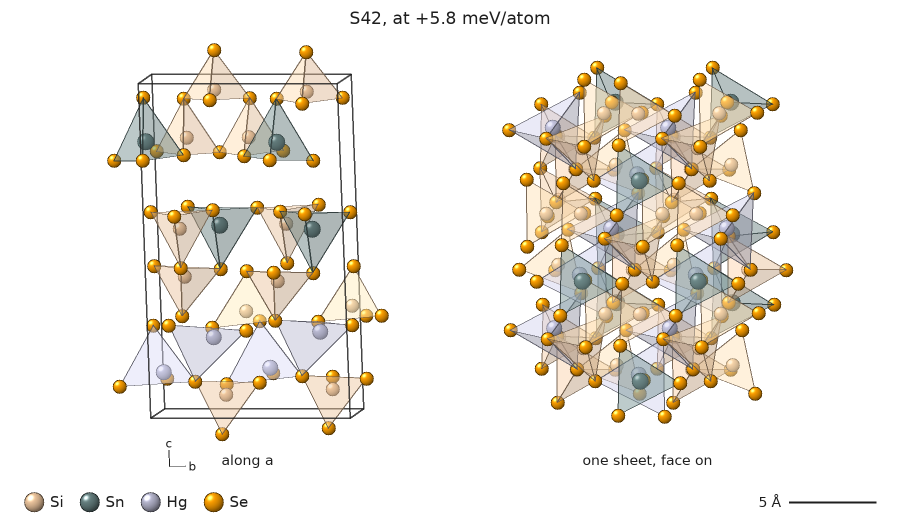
S42, at +5.8 meV/atom, seen along a (left) and as one sheet, face on (right), with its conventional cell outlined. Polyhedra are drawn round Si, Sn and Hg.

S45, with 56 atoms in the cell that was calculated:
P1; a 6.685, b 11.552, c 19.456, α 93.4, β 97.1, γ 90.3
Si 0.389 0.229 0.023
Si 0.236 0.947 0.443
Si 0.811 0.905 0.179
Si 0.493 0.466 0.594
Si 0.714 0.243 0.931
Si 0.340 0.301 0.688
Si 0.902 0.732 0.031
Si 0.735 0.447 0.442
Si 0.812 0.591 0.179
Si 0.993 0.965 0.594
Si 0.216 0.742 0.933
Si 0.841 0.801 0.690
Sn 0.307 0.078 0.178
Sn 0.744 0.112 0.446
Sn 0.307 0.420 0.177
Sn 0.243 0.614 0.447
Hg 0.339 0.678 0.755
Hg 0.651 0.922 0.868
Hg 0.838 0.177 0.752
Hg 0.150 0.421 0.866
Se 0.557 0.286 0.397
Se 0.533 0.934 0.397
Se 0.564 0.595 0.389
Se 0.746 0.899 0.061
Se 0.230 0.065 0.049
Se 0.728 0.230 0.049
Se 0.683 0.071 0.223
Se 0.675 0.752 0.228
Se 0.142 0.904 0.224
Se 0.895 0.098 0.886
Se 0.286 0.913 0.894
Se 0.367 0.217 0.903
Se 0.817 0.131 0.576
Se 0.316 0.298 0.568
Se 0.308 0.965 0.559
Se 0.458 0.140 0.733
Se 0.048 0.964 0.713
Se 0.547 0.852 0.729
Se 0.053 0.786 0.398
Se 0.036 0.435 0.398
Se 0.069 0.096 0.391
Se 0.227 0.397 0.047
Se 0.752 0.568 0.062
Se 0.243 0.733 0.052
Se 0.145 0.601 0.225
Se 0.177 0.256 0.240
Se 0.683 0.432 0.222
Se 0.395 0.597 0.887
Se 0.788 0.416 0.896
Se 0.867 0.720 0.911
Se 0.318 0.632 0.577
Se 0.817 0.797 0.570
Se 0.806 0.466 0.559
Se 0.958 0.642 0.737
Se 0.547 0.464 0.713
Se 0.046 0.352 0.727
Si has 4 Se at 2.21–2.33 Å; Sn has 4 Se at 2.50–2.56 Å; Hg has 4 Se at 2.55–2.97 Å.
Volume 26.57 Å³/atom. Energy +5.9 meV/atom.
By those neighbours, the Si polyhedra share corners and edges with one another and form isolated groups; the Sn polyhedra share corners with one another and form isolated groups; the Hg polyhedra share corners with one another and form chains. All the bonds between cations and anions together form sheets.

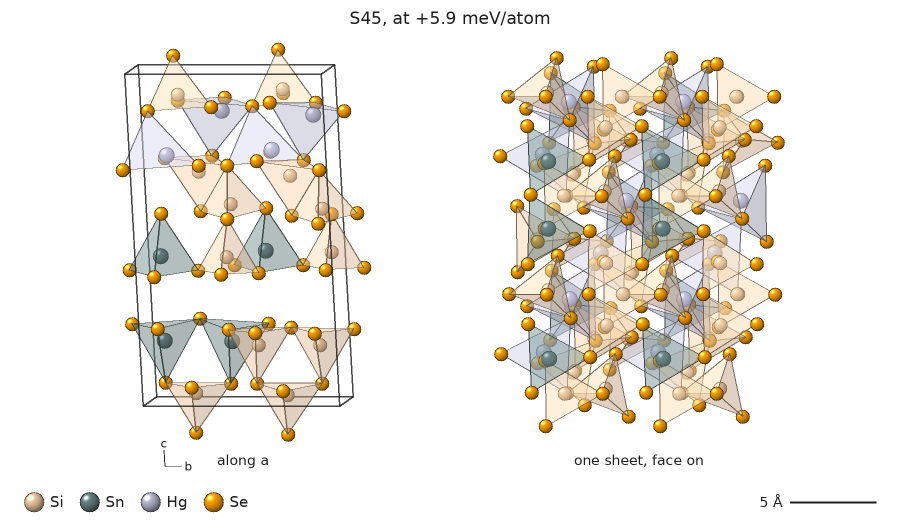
S45, at +5.9 meV/atom, seen along a (left) and as one sheet, face on (right), with its conventional cell outlined. Polyhedra are drawn round Si, Sn and Hg.

S52, with 28 atoms in the cell that was calculated:
P1; a 6.653, b 6.687, c 19.317, α 90.1, β 93.1, γ 119.8
Si 0.053 0.409 0.066
Si 0.608 0.086 0.404
Si 0.935 0.062 0.309
Si 0.648 0.403 0.556
Si 0.086 0.073 0.970
Si 0.737 0.759 0.818
Sn 0.394 0.087 0.819
Sn 0.317 0.745 0.552
Hg 0.180 0.657 0.246
Hg 0.694 0.687 0.130
Se 0.711 0.322 0.104
Se 0.342 0.749 0.113
Se 0.097 0.090 0.089
Se 0.943 0.085 0.429
Se 0.274 0.752 0.422
Se 0.609 0.413 0.439
Se 0.609 0.097 0.285
Se 0.256 0.322 0.263
Se 0.832 0.702 0.270
Se 0.677 0.734 0.600
Se 0.971 0.397 0.600
Se 0.353 0.106 0.610
Se 0.418 0.073 0.948
Se 0.752 0.741 0.935
Se 0.081 0.403 0.948
Se 0.026 0.750 0.762
Se 0.397 0.450 0.776
Se 0.739 0.075 0.772
Si has 4 Se at 2.21–2.33 Å; Sn has 4 Se at 2.50–2.56 Å; Hg has 4 Se at 2.55–2.97 Å.
Volume 26.57 Å³/atom. Energy +6.1 meV/atom.
By those neighbours, the Si polyhedra share corners and edges with one another and form isolated groups; no two Sn share an anion; the Hg polyhedra share corners with one another and form chains. All the bonds between cations and anions together form sheets.

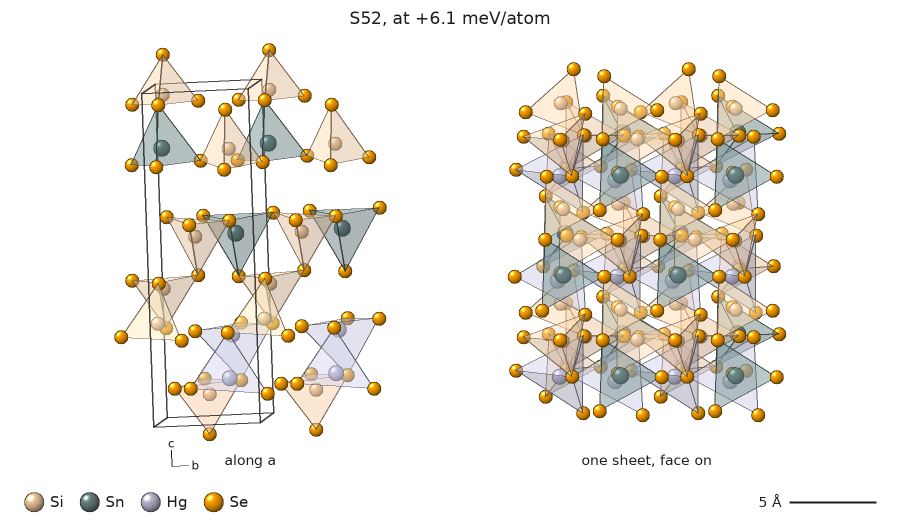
S52, at +6.1 meV/atom, seen along a (left) and as one sheet, face on (right), with its conventional cell outlined. Polyhedra are drawn round Si, Sn and Hg.

The lowest state's formation energy from the elements is -0.450 eV per atom. It lies at +29.7 meV/atom against the lowest mixture of the competing phases that were tried. At 0 K in this potential, Si3SnHgSe9 is unstable against decomposition into SnSe2, SiSe2 and SiHg2Se4. In this potential, at 100, 200, 300 and 450 K Si3SnHgSe9 is unstable, and would split into SiHg2Se4, SiSe2 and SnSe2; at 600, 750 and 900 K it is unstable, and would split into SiSe2, SnHg2Se4 and SnSe2.
